# The orderings of Cs6SrCaEuHg2PbCl18 on framework F2

The nominal charges in Cs6SrCaEuHg2PbCl18 are Cs +1, Sr +2, Ca +2, Eu +2, Hg +2, Pb +2 and Cl -1. This lists ways in which its elements can be arranged on one framework, each relaxed, atoms and cell together. These energies come from a learned interatomic potential, not from DFT, and are for static structures at zero pressure.

Framework F2 was taken from state S3. In its cell of 60 atoms, Ca, Sr, Eu, Hg and Pb share sites, which gives 1247400 arrangements. With the shared sites taken as alike it has space group I4/mcm, and 24 symmetry operations map the cell on itself. 1757 distinct ones were relaxed. A lattice cluster expansion proposed most of them, by importance sampling, but every energy is the potential's own.

The mean cell, in Å and degrees: a 7.533, b 13.251, c 20.599, α 79.0, β 79.5, γ 73.5
Its other atoms, in fractional coordinates:
Cs 0.827 0.876 0.457
Cs 0.495 0.627 0.374
Cs 0.495 0.879 0.123
Cs 0.166 0.624 0.041
Cs 0.166 0.380 0.290
Cs 0.828 0.128 0.205
Cs 0.828 0.374 0.959
Cs 0.501 0.125 0.877
Cs 0.498 0.380 0.624
Cs 0.165 0.131 0.539
Cs 0.164 0.874 0.795
Cs 0.828 0.623 0.709
Cl 0.667 0.380 0.291
Cl 0.304 0.354 0.448
Cl 0.769 0.402 0.467
Cl 0.030 0.158 0.382
Cl 0.662 0.623 0.041
Cl 0.566 0.104 0.363
Cl 0.327 0.881 0.458
Cl 0.973 0.352 0.115
Cl 0.442 0.397 0.133
Cl 0.682 0.149 0.047
Cl 0.329 0.125 0.206
Cl 0.213 0.106 0.032
Cl 0.997 0.881 0.125
Cl 0.631 0.851 0.282
Cl 0.095 0.903 0.300
Cl 0.357 0.653 0.216
Cl 0.992 0.627 0.374
Cl 0.893 0.604 0.197
Cl 0.665 0.876 0.792
Cl 0.311 0.851 0.952
Cl 0.781 0.899 0.967
Cl 0.018 0.649 0.884
Cl 0.664 0.127 0.539
Cl 0.549 0.601 0.866
Cl 0.331 0.376 0.959
Cl 0.955 0.848 0.616
Cl 0.418 0.906 0.636
Cl 0.690 0.652 0.551
Cl 0.325 0.625 0.708
Cl 0.224 0.603 0.531
Cl 0.001 0.377 0.625
Cl 0.640 0.349 0.782
Cl 0.101 0.399 0.802
Cl 0.372 0.155 0.718
Cl 0.000 0.124 0.874
Cl 0.909 0.099 0.698
The shared sites:
1 0.666 0.502 0.166
2 0.995 0.754 0.250
3 0.666 0.252 0.416
4 0.330 0.003 0.333
5 0.997 0.502 0.500
6 0.326 0.754 0.584
7 0.328 0.252 0.083
8 0.664 0.750 0.916
9 0.996 0.002 0.000
10 0.330 0.498 0.833
11 0.663 0.002 0.666
12 0.000 0.249 0.749

Each line gives the elements on the shared sites in that order, the space group before relaxing if it isn't P1, the number of arrangements that symmetry makes the same as this one, the relaxed volume in Å³/atom, and the energy in meV per atom above the lowest state of Cs6SrCaEuHg2PbCl18 that the search found. These are the 100 lowest of the 1757, in no order.

Hg Pb Ca Sr Eu Eu Hg Hg Hg Pb Ca Sr, C2, ×12, 32.22, +2.0
Sr Sr Hg Hg Hg Pb Ca Eu Ca Eu Hg Pb, ×24, 32.07, +1.9
Ca Eu Sr Eu Pb Hg Sr Pb Ca Hg Hg Hg, ×24, 32.16, +1.1
Hg Hg Pb Hg Eu Eu Hg Sr Ca Pb Sr Ca, ×24, 32.27, +1.8
Ca Ca Sr Pb Eu Eu Hg Hg Hg Hg Sr Pb, ×24, 32.27, +1.2
Pb Sr Ca Sr Eu Eu Ca Hg Hg Hg Pb Hg, ×24, 32.21, +2.0
Ca Ca Sr Sr Eu Pb Hg Hg Hg Hg Eu Pb, ×24, 32.21, +1.3
Ca Sr Eu Eu Sr Pb Ca Hg Pb Hg Hg Hg, ×24, 32.20, +1.7
Hg Hg Hg Hg Ca Eu Pb Sr Eu Ca Pb Sr, ×24, 32.26, +1.6
Hg Hg Eu Ca Sr Ca Hg Pb Hg Pb Sr Eu, ×24, 32.24, +1.4
Ca Sr Ca Sr Eu Eu Hg Hg Hg Hg Pb Pb, ×24, 32.24, +1.2
Ca Pb Hg Hg Hg Hg Sr Eu Sr Eu Pb Ca, ×24, 32.15, +1.3
Ca Eu Eu Pb Sr Sr Hg Hg Hg Hg Ca Pb, ×24, 32.25, +1.9
Sr Eu Hg Pb Hg Hg Ca Pb Eu Sr Hg Ca, ×24, 32.26, +1.6
Eu Pb Hg Pb Hg Hg Sr Eu Ca Ca Hg Sr, ×24, 32.19, +1.4
Hg Pb Sr Ca Ca Eu Pb Hg Hg Hg Sr Eu, ×24, 32.07, +1.8
Hg Hg Pb Hg Sr Eu Hg Eu Pb Ca Ca Sr, ×24, 32.20, +1.5
Pb Hg Hg Hg Hg Pb Eu Ca Sr Ca Eu Sr, ×12, 32.17, +0.8
Ca Eu Hg Pb Hg Hg Sr Sr Ca Eu Hg Pb, ×24, 32.18, +1.2
Pb Ca Sr Sr Ca Eu Hg Hg Hg Hg Eu Pb, ×24, 32.16, +1.5
Sr Eu Ca Pb Ca Hg Sr Pb Eu Hg Hg Hg, ×24, 32.26, +1.1
Hg Hg Hg Hg Pb Pb Sr Sr Ca Eu Eu Ca, ×24, 32.17, +2.0
Sr Sr Eu Ca Pb Pb Eu Hg Ca Hg Hg Hg, ×24, 32.23, +1.4
Hg Hg Pb Hg Sr Eu Hg Ca Pb Eu Sr Ca, ×24, 32.15, +1.3
Ca Ca Sr Eu Eu Sr Hg Hg Hg Hg Pb Pb, ×24, 32.24, +1.1
Ca Ca Sr Sr Eu Eu Hg Hg Pb Hg Pb Hg, ×24, 32.15, +1.0
Sr Eu Pb Sr Eu Pb Ca Hg Ca Hg Hg Hg, ×24, 32.20, +1.6
Hg Sr Eu Ca Eu Sr Pb Hg Hg Hg Ca Pb, ×24, 32.07, +2.0
Ca Ca Sr Sr Eu Eu Hg Hg Hg Hg Pb Pb, ×24, 32.23, +0.6
Sr Eu Pb Sr Hg Hg Eu Ca Ca Pb Hg Hg, ×24, 32.18, +1.8
Sr Eu Sr Ca Ca Hg Eu Pb Pb Hg Hg Hg, ×24, 32.22, +2.0
Ca Ca Pb Sr Hg Hg Eu Eu Sr Pb Hg Hg, ×24, 32.19, +1.6
Hg Hg Pb Hg Ca Sr Hg Eu Pb Sr Ca Eu, ×24, 32.15, +1.1
Pb Sr Sr Eu Ca Ca Hg Hg Hg Hg Eu Pb, ×24, 32.20, +1.6
Hg Pb Sr Pb Ca Ca Hg Hg Hg Eu Eu Sr, ×24, 32.17, +1.7
Hg Hg Pb Hg Eu Sr Hg Sr Pb Ca Ca Eu, ×24, 32.20, +1.3
Hg Hg Hg Hg Pb Sr Pb Ca Sr Ca Eu Eu, ×24, 32.20, +1.6
Hg Hg Hg Hg Pb Pb Sr Ca Sr Ca Eu Eu, ×24, 32.18, +2.0
Sr Pb Hg Pb Hg Hg Eu Ca Eu Sr Hg Ca, ×24, 32.20, +2.0
Ca Eu Sr Ca Hg Pb Sr Pb Eu Hg Hg Hg, ×24, 32.11, +1.5
Hg Hg Hg Hg Pb Ca Pb Sr Ca Eu Sr Eu, C2, ×12, 32.14, +1.2
Sr Ca Ca Sr Eu Eu Hg Hg Hg Hg Pb Pb, ×24, 32.19, +1.2
Eu Eu Ca Sr Ca Hg Pb Pb Sr Hg Hg Hg, ×24, 32.20, +1.6
Hg Hg Pb Hg Sr Sr Hg Eu Pb Ca Eu Ca, ×24, 32.18, +1.5
Hg Hg Hg Hg Pb Sr Ca Eu Pb Eu Sr Ca, ×24, 32.23, +1.9
Hg Hg Hg Hg Ca Sr Pb Sr Eu Eu Pb Ca, ×24, 32.26, +1.9
Ca Pb Hg Hg Hg Hg Eu Eu Ca Sr Pb Sr, ×24, 32.15, +1.3
Ca Ca Sr Eu Pb Hg Eu Pb Sr Hg Hg Hg, C2, ×12, 32.16, +1.2
Eu Eu Hg Pb Hg Hg Ca Sr Sr Ca Pb Hg, ×24, 32.14, +1.8
Hg Hg Hg Hg Eu Sr Pb Eu Pb Ca Ca Sr, ×24, 32.19, +2.0
Ca Pb Hg Hg Hg Hg Sr Eu Eu Ca Pb Sr, ×24, 32.19, +1.5
Hg Hg Hg Pb Eu Sr Hg Eu Pb Ca Sr Ca, ×24, 32.09, +1.9
Ca Pb Hg Hg Hg Hg Ca Sr Sr Eu Pb Eu, ×24, 32.19, +1.6
Eu Pb Hg Hg Hg Hg Ca Sr Sr Eu Pb Ca, ×24, 32.18, +1.7
Hg Pb Sr Sr Eu Ca Hg Hg Hg Ca Pb Eu, ×24, 32.25, +1.9
Hg Eu Sr Eu Ca Ca Hg Hg Hg Pb Sr Pb, ×24, 32.17, +1.6
Sr Ca Sr Ca Eu Pb Eu Hg Hg Hg Pb Hg, ×24, 32.21, +2.0
Hg Hg Hg Hg Pb Eu Pb Sr Eu Sr Ca Ca, ×24, 32.19, +1.4
Hg Pb Sr Eu Sr Ca Hg Hg Hg Pb Eu Ca, ×24, 32.16, +1.2
Ca Ca Sr Eu Sr Eu Hg Hg Hg Hg Pb Pb, ×24, 32.26, +0.9
Hg Pb Ca Hg Sr Sr Hg Pb Hg Ca Eu Eu, ×24, 32.13, +2.0
Sr Eu Ca Sr Hg Hg Ca Eu Pb Pb Hg Hg, ×24, 32.18, +2.0
Hg Pb Eu Eu Sr Sr Hg Hg Hg Ca Pb Ca, ×24, 32.27, +1.1
Pb Hg Hg Hg Hg Ca Pb Sr Eu Ca Sr Eu, ×24, 32.24, +1.4
Hg Hg Pb Hg Eu Eu Hg Sr Pb Sr Ca Ca, ×24, 32.16, +0.9
Hg Pb Sr Sr Eu Eu Hg Hg Hg Pb Ca Ca, ×24, 32.18, +1.6
Hg Hg Sr Pb Eu Ca Hg Pb Hg Ca Eu Sr, ×24, 32.16, +1.7
Hg Hg Ca Pb Eu Sr Hg Pb Hg Sr Eu Ca, ×24, 32.18, +1.8
Sr Ca Pb Eu Hg Hg Sr Eu Ca Pb Hg Hg, C2, ×12, 32.23, +2.0
Hg Hg Ca Eu Sr Ca Hg Hg Pb Pb Eu Sr, ×24, 32.08, +2.0
Ca Eu Hg Pb Hg Hg Eu Sr Ca Sr Hg Pb, ×24, 32.18, +1.4
Pb Hg Hg Hg Hg Pb Ca Eu Ca Sr Eu Sr, ×24, 32.19, +1.6
Ca Ca Sr Sr Pb Eu Hg Hg Hg Hg Eu Pb, ×24, 32.22, +1.4
Hg Pb Hg Hg Hg Pb Ca Sr Ca Eu Eu Sr, ×24, 32.15, +1.1
Hg Hg Pb Hg Sr Ca Hg Eu Pb Eu Ca Sr, ×24, 32.20, +1.5
Pb Hg Hg Hg Hg Pb Sr Ca Eu Ca Eu Sr, ×24, 32.17, +1.0
Eu Ca Ca Sr Sr Eu Hg Hg Hg Hg Pb Pb, ×24, 32.19, +1.3
Eu Ca Sr Eu Pb Hg Ca Pb Sr Hg Hg Hg, ×24, 32.17, +1.6
Pb Sr Ca Eu Sr Eu Hg Hg Hg Hg Ca Pb, ×24, 32.17, +1.8
Hg Ca Eu Ca Sr Pb Hg Hg Hg Pb Sr Eu, ×24, 32.23, +1.8
Hg Hg Sr Eu Sr Ca Hg Pb Hg Pb Ca Eu, ×24, 32.17, +1.5
Ca Pb Hg Hg Hg Hg Eu Sr Sr Eu Pb Ca, C2, ×12, 32.16, +1.5
Hg Hg Hg Hg Pb Ca Pb Ca Eu Sr Sr Eu, ×24, 32.16, +1.5
Sr Ca Hg Pb Hg Hg Ca Eu Sr Eu Hg Pb, ×24, 32.16, +1.0
Hg Hg Pb Hg Sr Ca Hg Eu Pb Eu Sr Ca, ×24, 32.19, +1.3
Ca Ca Eu Sr Eu Sr Hg Hg Hg Hg Pb Pb, ×24, 32.24, +0.9
Sr Ca Pb Eu Eu Pb Ca Hg Sr Hg Hg Hg, ×24, 32.14, +1.9
Hg Pb Sr Eu Ca Sr Hg Hg Hg Pb Eu Ca, ×24, 32.16, +1.7
Eu Eu Hg Ca Hg Hg Ca Sr Sr Pb Hg Pb, ×24, 32.26, +1.6
Pb Hg Hg Hg Hg Pb Ca Sr Ca Eu Eu Sr, ×24, 32.19, +1.6
Hg Pb Sr Ca Eu Ca Hg Hg Hg Pb Sr Eu, ×24, 32.16, +1.5
Hg Pb Sr Ca Sr Eu Hg Hg Hg Pb Ca Eu, ×24, 32.18, +1.6
Ca Sr Sr Ca Eu Eu Hg Hg Hg Hg Pb Pb, ×24, 32.19, +1.9
Ca Sr Sr Eu Hg Hg Ca Pb Eu Pb Hg Hg, ×24, 32.17, +1.6
Ca Ca Pb Sr Hg Hg Eu Sr Eu Hg Hg Pb, ×24, 32.08, +2.0
Sr Eu Eu Sr Pb Pb Ca Hg Ca Hg Hg Hg, ×24, 32.24, +0.8
Hg Hg Pb Hg Sr Sr Hg Ca Pb Eu Ca Eu, ×24, 32.16, +1.6
Sr Eu Eu Sr Ca Pb Ca Hg Pb Hg Hg Hg, ×24, 32.15, +1.4
Hg Pb Eu Ca Ca Sr Pb Hg Hg Hg Sr Eu, ×24, 32.09, +1.8
Sr Eu Sr Ca Ca Eu Pb Hg Pb Hg Hg Hg, ×24, 32.20, +1.5

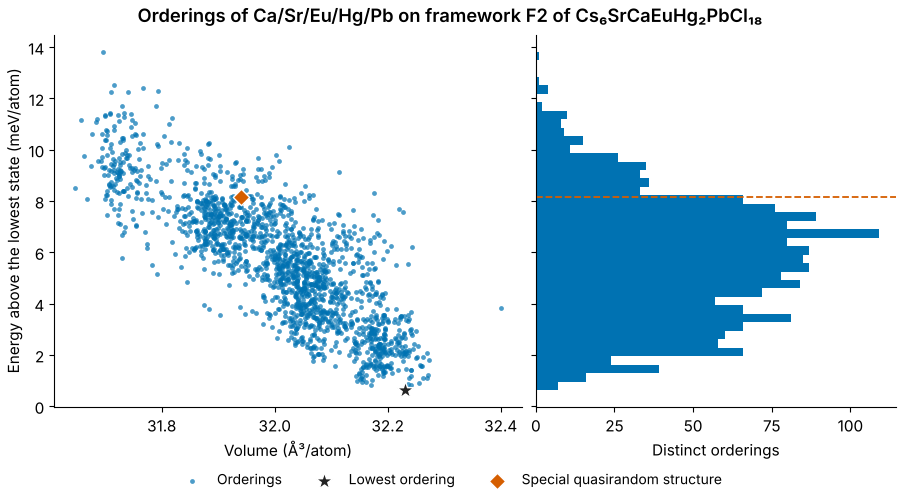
A sample of 1,757 orderings of Ca/Sr/Eu/Hg/Pb in the 60-atom cell of framework F2, weighted towards low energies, lies from +0.6 to +13.8 meV/atom once relaxed. The special quasirandom structure lies at +8.2.
